# The vibrations of MgCu2Se3O8

The nominal charges in MgCu2Se3O8 are Mg +2, Cu +1, Se +4 and O -2. These are the harmonic vibrations of its low states, in a learned interatomic potential.

## S1, at 0.0 meV/atom

Harmonic phonons, in a supercell of 112 atoms: the mean frequency is 10.54 THz and the highest 28.37 THz.
This small supercell only interpolates most wave vectors, so imaginary modes in it are weak evidence of instability. They came out at q = (0, 0.5, 0.5), 1.42i THz (its cell is too large to follow); q = (0, 0.5, 0), 1.35i THz (its cell is too large to follow); q = (0.5, 0, 0.5), 1.12i THz (its cell is too large to follow); q = (0.5, 0, 0), 0.36i THz (its cell is too large to follow).
On the mesh, 0.3% of the modes came out below 0.3i THz. Imaginary modes count as real in what follows.
The zero-point energy is 65.4 meV/atom. The vibrational free energy is 27.1 meV/atom at 300 K and -209.3 at 900 K, with entropies of 2.90 and 5.82 k per atom.

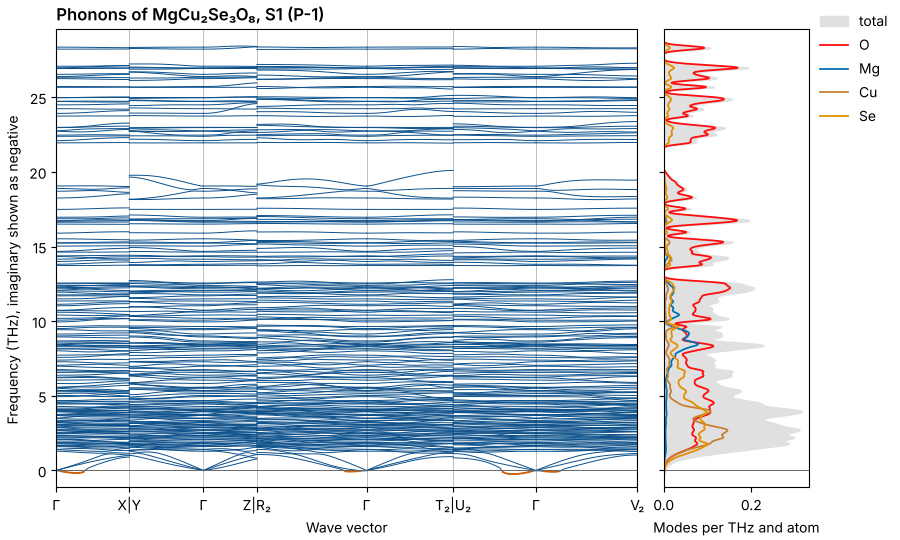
The phonon dispersion of S1, the lowest state, and its density of states by element, from finite displacements in a supercell of 448 atoms in the learned potential, with no splitting of longitudinal and transverse optical modes at Γ. A branch dips to 0.25i THz, but only where it is interpolated: at the wave vectors that the supercell holds, none is imaginary. The search's smaller supercell had given 1.42i THz at q = (0, 0.5, 0.5), which this one doesn't bear out. The top tenth of the frequency range, which ends near 28.5 THz, is 86% O by kinetic energy, and the lowest 15% of the modes are 39% Cu, 34% Se and 25% O.

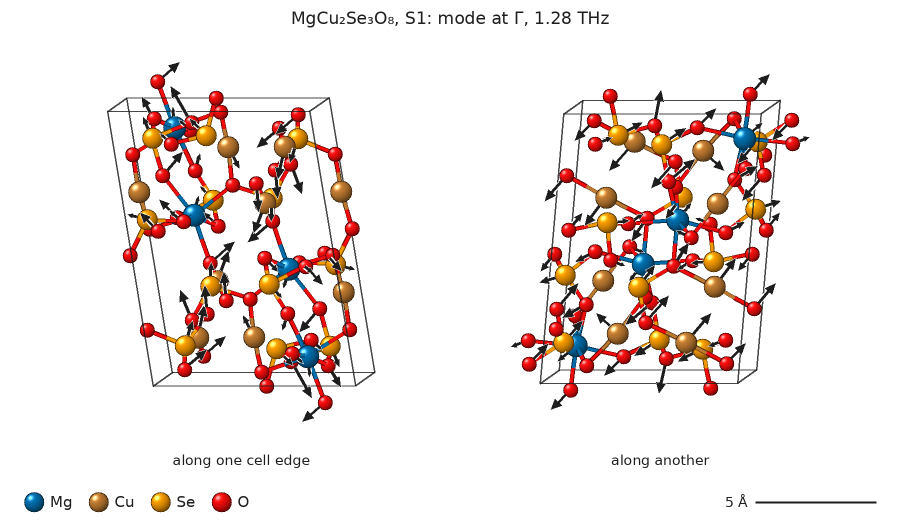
The lowest optical mode at Γ, in S1: 1.28 THz (43 cm⁻¹). By kinetic energy it is 42% Se, 29% O and 28% Cu. The arrows give the atoms' displacements, much enlarged and seen along two edges of the cell. Those under 15% of the largest are left out.

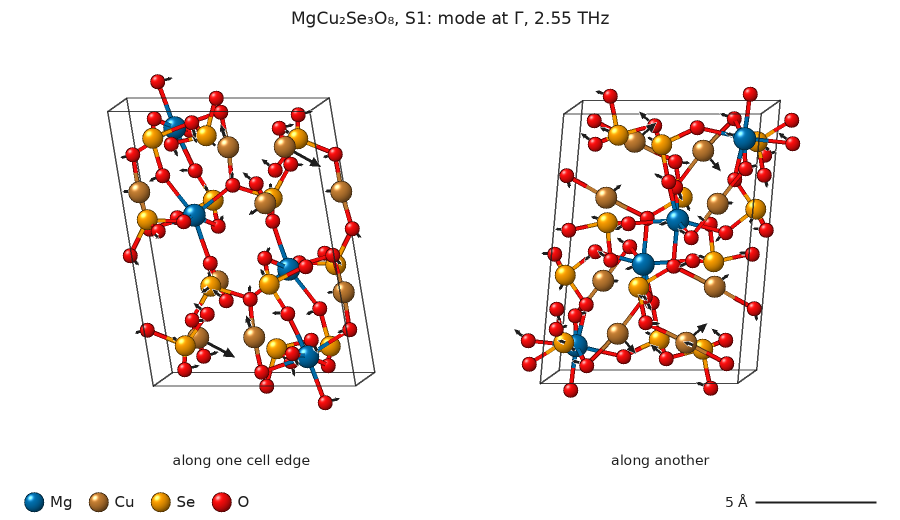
The mode at Γ in which Cu carries most of the motion, in S1: 2.55 THz (85 cm⁻¹). By kinetic energy it is 69% Cu, 16% Se and 13% O. The arrows give the atoms' displacements, much enlarged and seen along two edges of the cell. Those under 15% of the largest are left out.

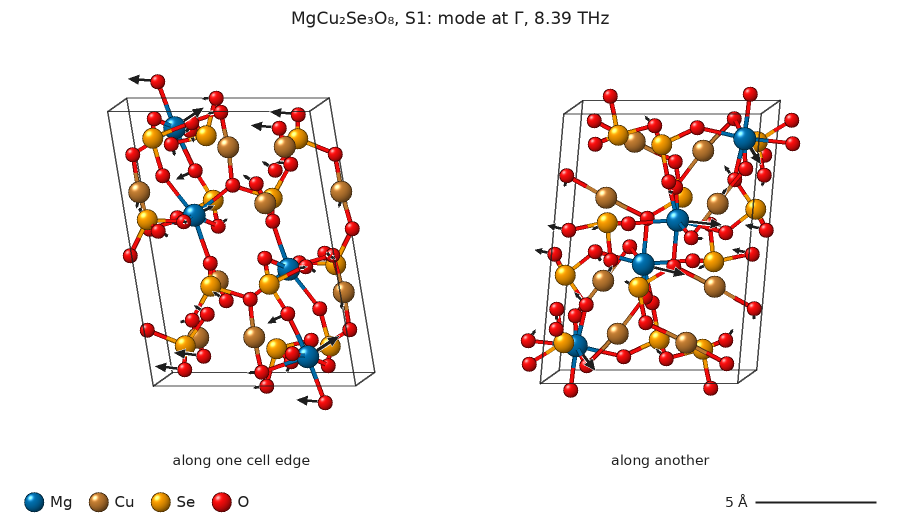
The mode at Γ in which Mg carries most of the motion, in S1: 8.39 THz (280 cm⁻¹). By kinetic energy it is 57% Mg, 25% O and 12% Se. The arrows give the atoms' displacements, much enlarged and seen along two edges of the cell. Those under 15% of the largest are left out.

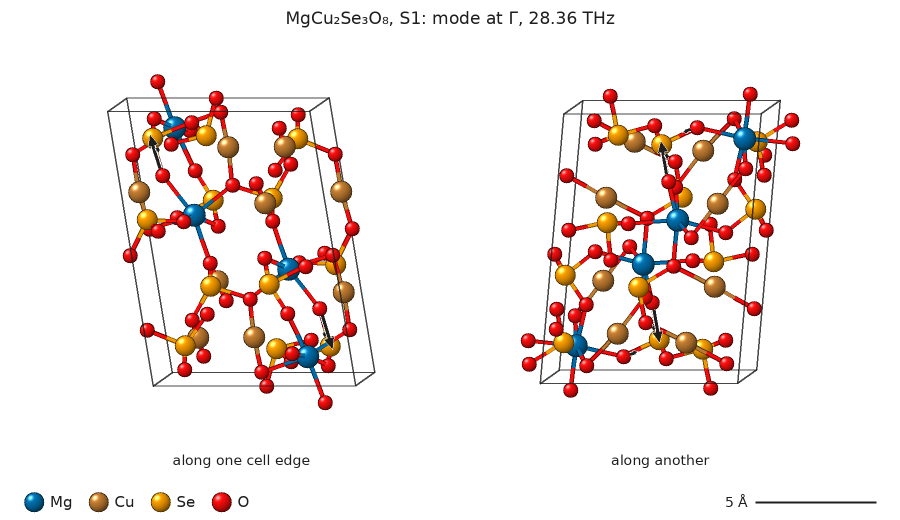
The highest mode at Γ, in S1: 28.36 THz (946 cm⁻¹). By kinetic energy it is 86% O and 13% Se. The arrows give the atoms' displacements, much enlarged and seen along two edges of the cell. Those under 15% of the largest are left out.

## S2, at +0.1 meV/atom

Harmonic phonons, in a supercell of 112 atoms: the mean frequency is 10.54 THz and the highest 28.54 THz.
This small supercell only interpolates most wave vectors, so imaginary modes in it are weak evidence of instability. They came out at q = (0.5, 0, 0), 1.07i THz (its cell is too large to follow); q = (0.5, 0, 0.5), 0.64i THz (its cell is too large to follow).
The zero-point energy is 65.4 meV/atom. The vibrational free energy is 28.5 meV/atom at 300 K and -204.9 at 900 K, with entropies of 2.84 and 5.76 k per atom.

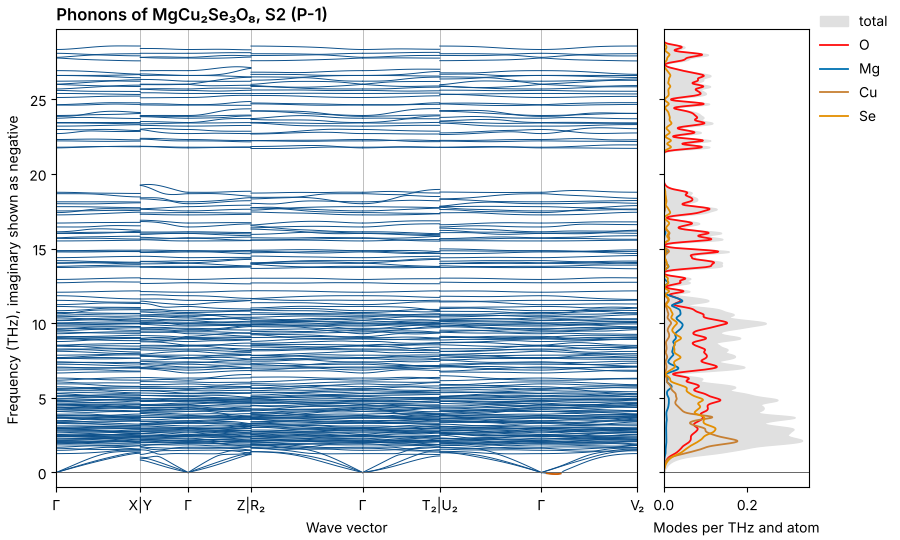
The phonon dispersion of S2, at +0.1 meV/atom, and its density of states by element, from finite displacements in a supercell of 896 atoms in the learned potential, with no splitting of longitudinal and transverse optical modes at Γ. A branch dips to 0.11i THz, but only where it is interpolated: at the wave vectors that the supercell holds, none is imaginary. The search's smaller supercell had given 1.07i THz at q = (0.5, 0, 0), which this one doesn't bear out. The top tenth of the frequency range, which ends near 28.6 THz, is 86% O by kinetic energy, and the lowest 15% of the modes are 45% Cu, 31% Se and 22% O.

## S3, at +0.8 meV/atom

Harmonic phonons, in a supercell of 84 atoms: the mean frequency is 10.51 THz and the highest 28.25 THz.
Unstable at q = (0, 0, 0.5), 1.70i THz; q = (0, 0.5, 0.5), 1.56i THz; q = (0.5, 0.5, 0), 1.48i THz; q = (0, 0.5, 0), 1.29i THz.
Following a mode lowered the energy by 0.8 meV/atom, so this is a saddle point.
On the mesh, 1.6% of the modes came out below 0.3i THz. Imaginary modes count as real in what follows.
The zero-point energy is 65.3 meV/atom. The vibrational free energy is 26.3 meV/atom at 300 K and -211.9 at 900 K, with entropies of 2.94 and 5.85 k per atom.

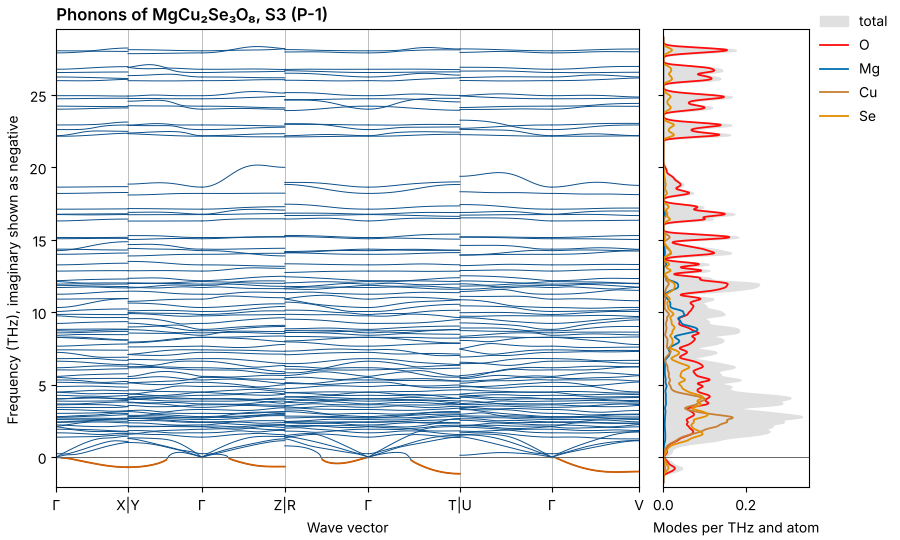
The phonon dispersion of S3, at +0.8 meV/atom, and its density of states by element, from finite displacements in a supercell of 896 atoms in the learned potential, with no splitting of longitudinal and transverse optical modes at Γ. Branches fall to 1.15i THz, and 0.9% of all modes lie below 0.3i THz, so it is dynamically unstable. The top tenth of the frequency range, which ends near 28.4 THz, is 86% O by kinetic energy.

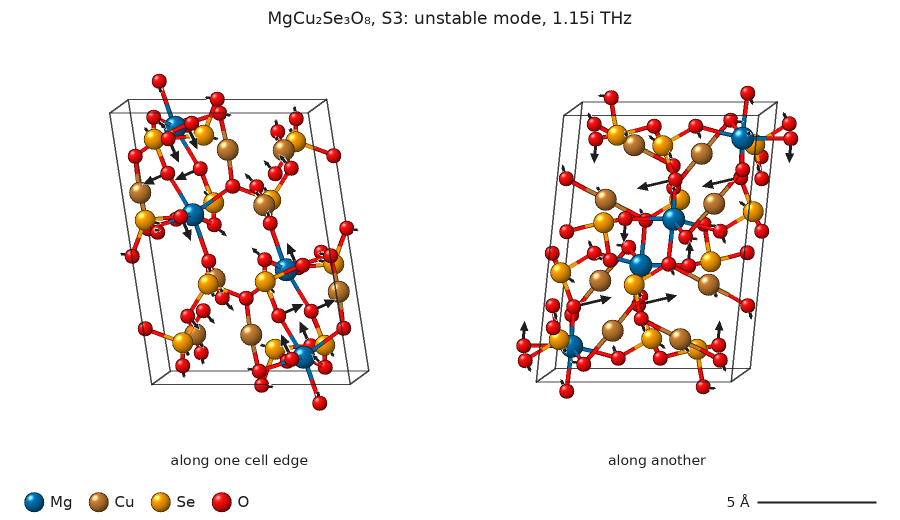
The softest mode of S3 among the wave vectors that the supercell holds, 1.15i THz at q = (0.5, 0.5, 0) in the primitive cell's axes, which is 68% O and 24% Se by kinetic energy. Moved along it and relaxed, the structure fell by 0.8 meV/atom. The arrows give the atoms' displacements, much enlarged and seen along two edges of the cell. Those under 15% of the largest are left out.
